# Phonon polaritons: Ba2Ge3Br16, polymorph S1

The nominal charges in Ba2Ge3Br16 are Ba +2, Ge +4 and Br -1.

The modes are from r²SCAN+rVV10, and the response to a field from r²SCAN, in our DFT code.

Light and a polar vibration of the same frequency mix into a phonon polariton. Its wave vector is k = 2πν√ε(ν), where ε(ν) is ε∞ plus each mode's S/(ν₀² − ν²). The strengths S follow from the Born charges and the modes, and are printed in the log of the infrared spectrum.

With ε∞ of 3.276, 3.092 and 3.327 along x, y and z, and without damping, these give the following. A dash marks a negative permittivity, at which no wave travels. Only the diagonal is used, which is approximate in a crystal of this low symmetry.

| cm⁻¹ | ε xx | ε yy | ε zz | k/2π along x, y, z's fields (cm⁻¹) |
| --- | --- | --- | --- | --- |
| 5.4 | 5.22 | 4.57 | 4.69 | 12 12 12 |
| 10.4 | 5.24 | 4.62 | 4.70 | 24 22 23 |
| 15.4 | 5.29 | 4.56 | 4.72 | 35 33 33 |
| 20.4 | 5.40 | 4.63 | 5.01 | 47 44 46 |
| 25.4 | 5.23 | 4.48 | 4.79 | 58 54 56 |
| 30.4 | 5.33 | 4.73 | 4.70 | 70 66 66 |
| 35.4 | 5.39 | 4.70 | 4.71 | 82 77 77 |
| 40.4 | 5.53 | 4.68 | 4.84 | 95 87 89 |
| 45.4 | 6.15 | 4.81 | 4.76 | 113 100 99 |
| 50.4 | 6.20 | 4.86 | 4.88 | 125 111 111 |
| 55.4 | 5.74 | 5.92 | 4.96 | 133 135 123 |
| 60.4 | 6.13 | 5.48 | 5.06 | 150 141 136 |
| 65.4 | 6.63 | 4.67 | 5.19 | 168 141 149 |
| 70.4 | 7.49 | 5.38 | 5.38 | 193 163 163 |
| 75.4 | 8.28 | 6.18 | 5.71 | 217 187 180 |
| 80.4 | 3.11 | -2.64 | 5.97 | 142 – 196 |
| 85.4 | 13.89 | 4.37 | 4.85 | 318 178 188 |
| 90.4 | -22.78 | 5.09 | 4.80 | – 204 198 |
| 95.4 | 1.19 | 5.82 | 6.07 | 104 230 235 |
| 100.4 | 4.73 | 7.05 | 7.31 | 218 267 271 |
| 105.4 | 4.29 | 7.93 | -16.52 | 218 297 – |
| 110.4 | -0.03 | 0.27 | 20.91 | – 57 505 |
| 115.4 | 4.83 | 3.93 | 11.96 | 254 229 399 |
| 120.4 | 0.19 | 8.73 | -8.58 | 53 356 – |
| 125.4 | 497.03 | 73.04 | 154.60 | 2796 1072 1559 |
| 130.4 | -2.58 | -6.09 | 2.58 | – – 209 |
| 135.4 | 4.08 | -1.78 | 49.48 | 273 – 952 |
| 140.4 | 0.60 | 0.08 | -1.27 | 109 40 – |
| 145.4 | 1.29 | 0.93 | 0.72 | 165 140 124 |
| 150.4 | 1.70 | 1.44 | 1.50 | 196 181 184 |
| 155.4 | 1.98 | 1.79 | 1.94 | 219 208 216 |
| 160.4 | 2.19 | 2.04 | 2.24 | 238 229 240 |
| 165.4 | 2.36 | 2.23 | 2.45 | 254 247 259 |
| 170.4 | 2.49 | 2.38 | 2.62 | 269 263 276 |
| 175.4 | 2.61 | 2.51 | 2.75 | 283 278 291 |
| 180.4 | 2.70 | 2.61 | 2.87 | 296 292 305 |
| 185.4 | 2.78 | 2.70 | 2.96 | 309 305 319 |
| 190.4 | 2.86 | 2.78 | 3.05 | 322 318 333 |
| 195.4 | 2.92 | 2.85 | 3.13 | 334 330 346 |
| 200.4 | 2.99 | 2.92 | 3.20 | 346 342 359 |
| 205.4 | 3.04 | 2.98 | 3.28 | 358 355 372 |
| 210.4 | 3.10 | 3.04 | 3.37 | 371 367 386 |
| 215.4 | 3.17 | 3.10 | 3.52 | 383 379 404 |
| 220.4 | 3.54 | 2.91 | 6.25 | 415 376 551 |
| 225.4 | 3.18 | 3.16 | 3.53 | 402 400 423 |
| 230.4 | 3.25 | 3.22 | 3.32 | 416 414 420 |
| 235.4 | 3.31 | 3.28 | 3.43 | 428 426 436 |
| 240.4 | 3.36 | 3.33 | 3.50 | 441 439 450 |
| 245.4 | 3.41 | 3.39 | 3.57 | 453 452 464 |
| 250.4 | 3.47 | 3.46 | 3.64 | 466 466 478 |
| 255.4 | 3.53 | 3.53 | 3.71 | 480 480 492 |
| 260.4 | 3.60 | 3.61 | 3.79 | 494 495 507 |
| 265.4 | 3.68 | 3.70 | 3.88 | 509 511 523 |
| 270.4 | 3.77 | 3.82 | 3.98 | 525 528 540 |
| 275.4 | 3.89 | 3.95 | 4.11 | 543 548 558 |
| 280.4 | 4.04 | 4.13 | 4.27 | 564 570 580 |
| 285.4 | 4.25 | 4.38 | 4.49 | 588 597 605 |
| 290.4 | 4.57 | 4.73 | 4.82 | 621 632 637 |
| 295.4 | 5.13 | 5.31 | 5.37 | 669 681 684 |
| 300.4 | 6.47 | 6.43 | 6.62 | 764 762 773 |
| 305.4 | 19.17 | 10.32 | 18.21 | 1337 981 1303 |
| 310.4 | 0.61 | 25.72 | 2.92 | 242 1574 531 |
| 315.4 | 15.89 | -3.04 | 6.26 | 1257 – 789 |
| 320.4 | 0.02 | -1.45 | -0.86 | 49 – – |
| 325.4 | 0.94 | 0.29 | -2.37 | 316 174 – |
| 330.4 | -0.89 | 0.91 | -0.66 | – 315 – |
| 335.4 | 1.53 | 1.38 | 0.73 | 415 395 287 |
| 340.4 | 1.96 | 1.67 | 1.47 | 477 440 413 |
| 345.4 | 2.18 | 1.88 | 1.83 | 511 473 468 |
| 350.4 | 2.33 | 2.03 | 2.07 | 535 499 504 |
| 355.4 | 2.44 | 2.14 | 2.23 | 555 520 531 |
| 360.4 | 2.53 | 2.24 | 2.36 | 573 539 553 |
| 365.4 | 2.60 | 2.31 | 2.45 | 589 556 572 |
| 370.4 | 2.65 | 2.38 | 2.53 | 603 571 590 |
| 375.4 | 2.70 | 2.43 | 2.60 | 617 585 605 |
| 380.4 | 2.74 | 2.48 | 2.66 | 630 599 620 |
| 385.4 | 2.77 | 2.52 | 2.70 | 642 612 634 |
| 390.4 | 2.80 | 2.55 | 2.75 | 654 624 647 |
| 395.4 | 2.83 | 2.58 | 2.78 | 665 636 659 |
| 400.4 | 2.85 | 2.61 | 2.81 | 677 647 672 |
| 405.4 | 2.88 | 2.64 | 2.84 | 688 658 684 |
| 410.4 | 2.90 | 2.66 | 2.87 | 698 669 695 |
| 415.4 | 2.91 | 2.68 | 2.89 | 709 680 706 |

Where some of the whole tensor's principal values are negative and others positive the crystal is hyperbolic, and guides light on cones. These are the ranges over which the number of negative values stays the same, leaving out those narrower than 3 cm⁻¹:

| From (cm⁻¹) | To (cm⁻¹) | Signs |
| --- | --- | --- |
| 120 | 124 | one principal value negative |
| 126 | 133 | two negative |
| 313 | 316 | one principal value negative |
| 316 | 320 | two negative |
| 321 | 324 | two negative |

A flat face binds a surface polariton near where ε rises through −1, and a small sphere resonates where it rises through −2. Taking each axis as if it were isotropic, and leaving out crossings that lie within 1 cm⁻¹ of a mode with strength along that axis:

| Axis | ε = −1 (cm⁻¹) | ε = −2 (cm⁻¹) |
| --- | --- | --- |
| x | 132, 137, 318, 323 | 131, 318 |
| y | 137 | 135 |
| z | 122, 128, 141, 327 | 122, 127, 326 |

With a break of under 0.5 cm⁻¹ taken as none, the widest band in which ε is under −1 is 125.5–132.3 cm⁻¹ along x, 126.0–136.9 cm⁻¹ along y and 321.3–326.8 cm⁻¹ along z. Such a band can end within 1 cm⁻¹ of a mode, and so at a crossing that the table leaves out.

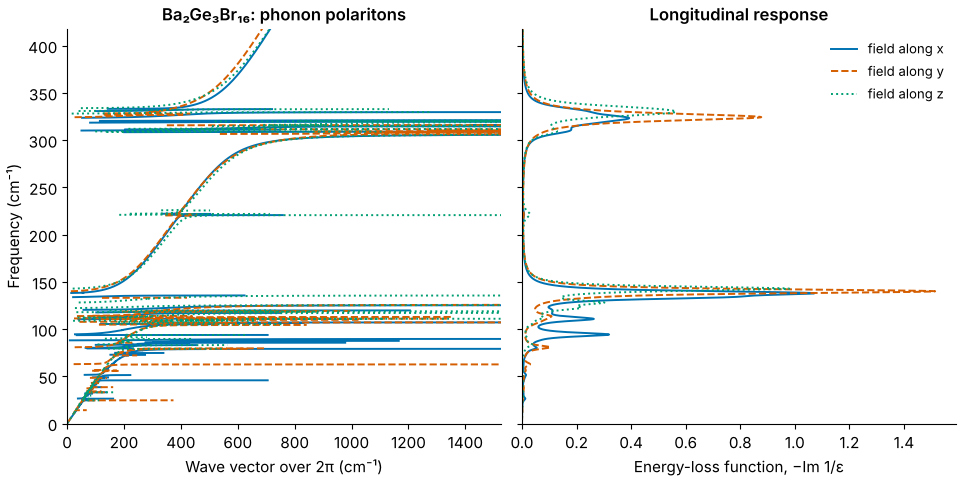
Left: the dispersion of light in polymorph S1 of Ba2Ge3Br16, without damping, for a field along each Cartesian axis. No wave travels where a curve is missing. Right: the energy-loss function with the assumed widths, which peaks at the longitudinal frequencies.

The widest ranges over which it is hyperbolic without a break, on a grid with steps of 0.07 cm⁻¹, are 309–320, 125–136 and 320–328 cm⁻¹.
